# Piezoelectricity, polarisation and second harmonics: Yb2Os3S8O24, polymorph S10

The nominal charges in Yb2Os3S8O24 are Yb +2, Os +4, S +4 and O -2.

## Strained cells

The point group 1 has no inversion centre, so a strain can polarise the crystal. The relaxed cell was strained in each of the six ways, in both senses, with the atoms held at their fractional places. Each cell gave its polarisation as a Berry phase, its stress and its forces, in r²SCAN+rVV10 with a Hubbard U of 3.67 eV on Os and 10.47 eV on Yb in our DFT code, on a mesh of 5×5×4 k-points. Shears are engineering strains, and a positive stress is a tension. The phases are along the cell's three vectors, in cycles, and only their changes mean anything. For each cell our DFT code printed the axis, the mesh, and the electronic, ionic and total phases, and returned the stress in GPa, as xx, yy, zz, yz, xz and xy, and the forces in eV/Å:

```
strain xx +1%
b1 5×5×4 0.49059777 160.45078457 160.94138235
b2 5×5×4 0.40601053 156.52368579 156.92969632
b3 5×5×4 -0.03362696 149.18135751 149.14773055
stress 3.0412 0.9815 0.9845 0.0434 0.0458 -0.0404
O1 0.01426 -0.01958 -0.04046
O2 0.19853 -0.12517 0.00849
O3 0.15598 0.06559 0.10348
O4 0.00053 -0.08647 0.10831
O5 -0.00269 0.00670 -0.03614
O6 -0.02865 -0.03592 -0.02792
O7 0.48684 0.10662 0.16149
O8 -0.19824 -0.00632 0.14956
O9 -0.34193 -0.13110 0.04607
O10 0.43190 -0.13131 0.16908
O11 -0.12675 0.21472 -0.04814
O12 -0.25802 -0.10657 -0.12248
O13 -0.13358 -0.08675 0.19470
O14 -0.04906 0.02155 -0.11774
O15 -0.42228 -0.07823 -0.06959
O16 -0.04594 0.05327 0.07425
O17 0.14102 -0.06189 -0.14644
O18 -0.19767 0.01569 -0.18431
O19 0.01250 0.05282 -0.02350
O20 0.25984 0.11109 0.11701
O21 0.12675 0.12370 -0.00952
O22 -0.00663 -0.00182 -0.00435
O23 -0.02708 0.00733 -0.02184
O24 0.23338 0.06716 -0.10184
S1 0.08702 -0.17593 0.05377
S2 -0.08274 0.03557 0.07857
S3 -0.35436 -0.17073 -0.07777
S4 0.08363 0.05946 0.01032
S5 0.04293 0.12946 0.00721
S6 -0.08229 0.24915 -0.27969
S7 -0.09027 -0.03337 0.00977
S8 0.03837 -0.03480 0.08709
Yb1 0.06593 -0.01457 0.03260
Yb2 0.00642 -0.04292 0.00124
Os1 0.29322 0.15422 -0.00265
Os2 -0.14833 -0.11112 -0.03018
Os3 -0.08257 -0.01951 -0.06848

strain xx -1%
b1 5×5×4 0.48770996 160.45078457 160.93849453
b2 5×5×4 0.40995568 156.52368579 156.93364147
b3 5×5×4 -0.03786581 149.18135751 149.14349169
stress -3.2618 -1.0713 -1.0589 -0.0459 -0.0581 0.0485
O1 -0.01465 0.02187 0.04016
O2 -0.20735 0.13628 -0.01046
O3 -0.16209 -0.06978 -0.11596
O4 0.01388 0.08759 -0.11090
O5 0.00425 -0.00351 0.03623
O6 0.02548 0.03263 0.03362
O7 -0.52783 -0.11779 -0.17437
O8 0.20610 0.00608 -0.15904
O9 0.36383 0.14371 -0.05476
O10 -0.46869 0.14446 -0.18239
O11 0.10802 -0.23427 0.04935
O12 0.27557 0.11773 0.13776
O13 0.12265 0.09536 -0.20499
O14 0.06750 -0.03069 0.12004
O15 0.47438 0.09450 0.08216
O16 0.04114 -0.04915 -0.07531
O17 -0.14278 0.05836 0.15395
O18 0.20153 -0.01595 0.19188
O19 -0.02479 -0.04697 0.01898
O20 -0.27078 -0.11858 -0.12833
O21 -0.12767 -0.12820 0.01035
O22 0.00575 0.00177 0.00490
O23 0.02822 -0.00575 0.02503
O24 -0.24908 -0.07676 0.11282
S1 -0.09127 0.19815 -0.05239
S2 0.08714 -0.03864 -0.09852
S3 0.38482 0.18758 0.09597
S4 -0.08541 -0.06853 -0.00858
S5 -0.04627 -0.14476 0.00343
S6 0.10335 -0.26910 0.30155
S7 0.09338 0.03696 -0.00913
S8 -0.03876 0.03709 -0.08773
Yb1 -0.07607 0.01403 -0.02950
Yb2 -0.00841 0.04495 -0.00332
Os1 -0.31242 -0.17092 -0.00091
Os2 0.15544 0.11358 0.02245
Os3 0.09188 0.01668 0.06596

strain yy +1%
b1 5×5×4 0.49544181 160.45078457 160.94622639
b2 5×5×4 0.41804002 156.52368579 156.94172581
b3 5×5×4 -0.03356975 149.18135751 149.14778776
stress 0.9858 3.0563 0.8591 -0.0629 -0.0720 0.0649
O1 0.03931 0.57076 -0.06629
O2 0.11423 -0.16449 0.04321
O3 0.01504 0.02405 0.02227
O4 0.10962 -0.28925 0.17944
O5 0.02363 0.05991 -0.05728
O6 -0.13065 -0.43622 0.14548
O7 0.03162 0.02540 0.00461
O8 0.00749 0.03676 -0.00905
O9 -0.10509 -0.05286 -0.02223
O10 0.03932 -0.04808 0.05824
O11 -0.16665 0.24036 -0.06953
O12 -0.05335 -0.09655 -0.07515
O13 0.03525 -0.04745 -0.00188
O14 0.00356 0.00537 -0.08186
O15 0.02272 0.16657 -0.01297
O16 -0.11875 0.33232 0.16618
O17 0.06674 -0.10019 -0.10828
O18 -0.00693 -0.01764 0.04319
O19 -0.12092 0.47136 -0.19939
O20 0.10353 0.13491 0.05465
O21 0.19028 0.38759 0.02530
O22 -0.09489 -0.62188 0.09328
O23 0.00746 -0.07599 -0.06117
O24 0.04574 0.01678 -0.02812
S1 0.15126 0.14656 -0.11596
S2 0.06521 -0.09316 -0.19082
S3 0.06130 0.42886 0.02744
S4 -0.32796 -0.16424 -0.11926
S5 0.16046 -0.11338 0.19924
S6 -0.10826 -0.39195 0.04035
S7 -0.07775 -0.02204 -0.03976
S8 -0.04646 -0.15950 0.04318
Yb1 -0.05113 0.04604 0.04248
Yb2 -0.00687 -0.06395 0.03648
Os1 0.12894 -0.05694 0.04501
Os2 -0.04645 -0.13725 -0.01172
Os3 0.03937 0.05941 0.00071

strain yy -1%
b1 5×5×4 0.48254118 160.45078457 160.93332576
b2 5×5×4 0.39760940 156.52368579 156.92129519
b3 5×5×4 -0.03788054 149.18135751 149.14347697
stress -1.0667 -3.2745 -0.9323 0.0792 0.0755 -0.0734
O1 -0.04508 -0.63345 0.07215
O2 -0.12141 0.17567 -0.04884
O3 -0.01668 -0.02463 -0.02815
O4 -0.11721 0.29961 -0.18782
O5 -0.02769 -0.06602 0.05621
O6 0.14155 0.46322 -0.15852
O7 -0.02819 -0.02363 -0.00320
O8 -0.00560 -0.03869 0.00902
O9 0.10675 0.04474 0.02598
O10 -0.03933 0.04632 -0.06059
O11 0.17356 -0.25042 0.07565
O12 0.05878 0.10009 0.08278
O13 -0.03472 0.04699 0.00389
O14 0.00063 -0.01171 0.08203
O15 -0.02452 -0.18377 0.01455
O16 0.12835 -0.34861 -0.17874
O17 -0.06977 0.09576 0.11223
O18 0.00815 0.02027 -0.04321
O19 0.12733 -0.50142 0.21600
O20 -0.10694 -0.13898 -0.05612
O21 -0.20543 -0.41390 -0.02594
O22 0.10636 0.68439 -0.10052
O23 -0.00603 0.08023 0.06523
O24 -0.04430 -0.01176 0.02443
S1 -0.16562 -0.16109 0.12924
S2 -0.07921 0.09933 0.20603
S3 -0.07904 -0.48713 -0.01969
S4 0.35085 0.17839 0.12598
S5 -0.16304 0.13497 -0.21192
S6 0.11306 0.45289 -0.04398
S7 0.08624 0.02574 0.04718
S8 0.05281 0.17223 -0.04088
Yb1 0.05733 -0.04201 -0.04773
Yb2 0.00684 0.07032 -0.03838
Os1 -0.13715 0.06131 -0.05106
Os2 0.04296 0.14787 0.00761
Os3 -0.04463 -0.06312 -0.01093

strain zz +1%
b1 5×5×4 0.48625691 160.45078457 160.93704149
b2 5×5×4 0.40351564 156.52368579 156.92720143
b3 5×5×4 -0.03798546 149.18135751 149.14337205
stress 0.9822 0.8571 3.0049 0.1981 0.1220 0.1178
O1 0.04974 -0.02839 -0.08487
O2 0.00894 0.07918 0.16890
O3 0.18869 0.09834 0.24496
O4 0.03906 -0.16398 0.24213
O5 -0.03600 0.08162 -0.46539
O6 -0.01524 -0.07539 0.07161
O7 0.07568 -0.01727 0.16810
O8 -0.15049 -0.03822 0.33434
O9 -0.03263 0.02423 -0.00394
O10 0.03175 0.02838 0.07839
O11 -0.00737 0.01987 0.00959
O12 -0.13997 -0.10241 -0.05878
O13 -0.13898 -0.05890 0.24560
O14 0.13533 -0.08012 -0.43596
O15 -0.05814 -0.00200 -0.00469
O16 -0.03823 0.12693 0.12413
O17 0.11767 -0.14763 -0.25687
O18 -0.26246 0.01234 -0.62297
O19 -0.02928 0.09417 -0.11033
O20 0.14426 0.09233 0.13958
O21 0.02702 -0.03821 0.00284
O22 0.01215 -0.03726 0.12970
O23 -0.11583 -0.14961 -0.50380
O24 0.11624 0.06752 -0.14937
S1 -0.23763 0.06988 -0.03840
S2 0.02779 0.04522 0.09957
S3 -0.07127 0.01694 0.27575
S4 0.36524 0.06030 0.19461
S5 -0.22658 -0.00614 -0.21116
S6 0.20652 0.17387 0.28607
S7 -0.01349 0.05151 -0.09891
S8 0.09507 0.01681 0.16584
Yb1 -0.04094 -0.06933 0.04409
Yb2 -0.00801 -0.01058 0.06133
Os1 0.03630 -0.06452 -0.04608
Os2 0.02420 0.00744 0.06598
Os3 -0.07912 -0.07692 -0.06163

strain zz -1%
b1 5×5×4 0.49225436 160.45078457 160.94303893
b2 5×5×4 0.41268561 156.52368579 156.93637139
b3 5×5×4 -0.03344029 149.18135751 149.14791722
stress -1.0615 -0.9350 -3.2350 -0.2147 -0.1355 -0.1268
O1 -0.05147 0.03513 0.08752
O2 -0.00488 -0.08664 -0.18251
O3 -0.20782 -0.11146 -0.24872
O4 -0.04312 0.17293 -0.24831
O5 0.03343 -0.08708 0.51734
O6 0.01204 0.07139 -0.06331
O7 -0.07148 0.02225 -0.17468
O8 0.16861 0.04443 -0.35865
O9 0.02959 -0.03149 0.00659
O10 -0.03244 -0.03025 -0.07715
O11 0.00324 -0.02074 -0.01001
O12 0.14857 0.10938 0.04334
O13 0.14933 0.05997 -0.25792
O14 -0.14983 0.09060 0.46854
O15 0.06436 0.00086 0.00555
O16 0.03921 -0.13105 -0.12442
O17 -0.12470 0.15413 0.26649
O18 0.28898 -0.01308 0.67298
O19 0.02606 -0.09502 0.11076
O20 -0.14794 -0.09555 -0.13169
O21 -0.02544 0.04238 -0.00216
O22 -0.01450 0.03387 -0.14094
O23 0.12626 0.16865 0.54626
O24 -0.12087 -0.06877 0.14628
S1 0.26166 -0.07307 0.01793
S2 -0.03333 -0.05099 -0.10493
S3 0.07040 -0.01418 -0.32188
S4 -0.41146 -0.06812 -0.21920
S5 0.26008 0.00777 0.23527
S6 -0.22871 -0.19492 -0.31886
S7 0.01269 -0.05459 0.10569
S8 -0.10228 -0.01723 -0.17153
Yb1 0.04933 0.07845 -0.04035
Yb2 0.00589 0.00873 -0.06935
Os1 -0.04180 0.06579 0.05319
Os2 -0.02729 -0.00479 -0.07798
Os3 0.08960 0.08233 0.06084

strain yz +2%
b1 5×5×4 0.49205831 160.45078457 160.94284288
b2 5×5×4 0.41022889 156.52368579 156.93391468
b3 5×5×4 -0.03441778 149.18135751 149.14693973
stress 0.0466 -0.2073 0.3435 2.4582 0.2652 -0.1703
O1 0.00590 -0.22396 0.03209
O2 -0.07474 0.15493 0.10124
O3 0.11488 0.12960 0.30850
O4 -0.15783 0.45503 -0.45017
O5 -0.04454 -0.16124 0.18332
O6 0.16773 0.45061 -0.30654
O7 0.11428 0.07493 0.00037
O8 0.10610 0.08738 -0.14923
O9 0.08003 -0.01846 -0.00491
O10 -0.24107 0.17066 -0.03109
O11 0.11996 -0.12823 0.14291
O12 -0.19460 -0.19538 -0.28852
O13 0.15412 0.09837 -0.16048
O14 0.08137 -0.22723 -0.22807
O15 -0.05506 -0.01710 0.02070
O16 -0.18526 0.45764 0.37654
O17 0.25958 -0.33446 -0.37067
O18 0.01026 -0.09953 0.02413
O19 0.12533 -0.48046 0.32954
O20 0.23866 0.24935 0.26778
O21 0.06778 0.06978 0.04665
O22 0.04546 0.19515 -0.16767
O23 -0.07975 -0.25083 -0.39553
O24 -0.16676 -0.10967 0.16045
S1 -0.70697 -0.46538 0.15896
S2 0.75018 -0.43729 0.07133
S3 0.03860 0.00396 -0.00053
S4 -0.30567 -0.21062 0.17330
S5 -0.66410 0.43330 -0.07765
S6 0.15145 0.09501 0.48202
S7 0.05806 -0.16102 0.14615
S8 0.00581 0.03694 0.01318
Yb1 0.08435 0.09594 -0.11669
Yb2 -0.01030 0.05056 0.02481
Os1 0.12053 0.11483 -0.13588
Os2 0.00597 0.02194 -0.08421
Os3 -0.01976 0.07498 -0.09614

strain yz -2%
b1 5×5×4 0.48655901 160.45078457 160.93734358
b2 5×5×4 0.40608417 156.52368579 156.92976996
b3 5×5×4 -0.03718065 149.18135751 149.14417686
stress -0.1321 0.0766 -0.4819 -2.4611 -0.2578 0.1741
O1 -0.01511 0.23487 -0.01839
O2 0.08011 -0.17954 -0.13432
O3 -0.12392 -0.13032 -0.32320
O4 0.14119 -0.42144 0.41675
O5 0.03731 0.14903 -0.17760
O6 -0.15805 -0.41925 0.30322
O7 -0.11128 -0.06925 -0.00418
O8 -0.10247 -0.09349 0.14721
O9 -0.07809 0.00178 0.01841
O10 0.24400 -0.17337 0.03437
O11 -0.11875 0.12120 -0.14358
O12 0.21163 0.21006 0.30343
O13 -0.14744 -0.09676 0.16214
O14 -0.08805 0.23080 0.24740
O15 0.06145 0.02077 -0.01824
O16 0.20119 -0.49446 -0.40386
O17 -0.27840 0.34627 0.39670
O18 -0.00540 0.10268 -0.02494
O19 -0.11790 0.44418 -0.31108
O20 -0.25451 -0.25863 -0.27885
O21 -0.07426 -0.06142 -0.03558
O22 -0.04325 -0.19062 0.15515
O23 0.08640 0.26093 0.42461
O24 0.16087 0.11170 -0.16645
S1 0.71238 0.44426 -0.14277
S2 -0.75955 0.43476 -0.03871
S3 -0.04326 -0.00580 0.00126
S4 0.30479 0.21733 -0.16934
S5 0.67606 -0.41533 0.05314
S6 -0.16194 -0.10609 -0.51270
S7 -0.05217 0.13941 -0.12160
S8 -0.00393 -0.03761 -0.01210
Yb1 -0.07781 -0.09957 0.10228
Yb2 0.02149 -0.03883 -0.02205
Os1 -0.13018 -0.09761 0.14147
Os2 -0.01082 -0.02168 0.07802
Os3 0.01767 -0.05898 0.07398

strain xz +2%
b1 5×5×4 0.49304524 160.45078457 160.94382982
b2 5×5×4 0.40409926 156.52368579 156.92778505
b3 5×5×4 -0.03514636 149.18135751 149.14621115
stress 0.0384 -0.1890 0.1803 0.2565 2.5297 0.1627
O1 -0.11643 0.03419 0.12637
O2 0.05162 -0.04204 0.11250
O3 0.30303 0.08645 0.43637
O4 0.28501 -0.13736 0.16855
O5 -0.16433 -0.05047 -0.02722
O6 0.09129 0.15219 -0.11107
O7 0.27307 0.11687 0.24766
O8 0.43892 0.07265 -0.45467
O9 0.17409 0.08648 -0.17971
O10 0.33501 -0.18050 0.19279
O11 -0.11409 0.12131 -0.14861
O12 -0.35150 -0.16318 -0.40362
O13 0.42819 0.12278 -0.43195
O14 -0.31737 0.09180 0.38241
O15 -0.12059 -0.00932 -0.06143
O16 0.22013 -0.17502 -0.16581
O17 -0.39130 0.23916 0.33241
O18 -0.43201 0.00216 -0.57981
O19 -0.09553 0.12569 -0.12854
O20 0.39410 0.21029 0.32162
O21 0.05301 0.07980 0.13358
O22 -0.01303 0.03756 -0.01876
O23 -0.22900 -0.10077 -0.27989
O24 -0.33257 -0.12581 0.33041
S1 -0.04514 -0.69554 -0.39634
S2 0.28079 0.63409 0.12917
S3 -0.08715 0.03685 -0.14737
S4 -0.16418 -0.31988 0.78007
S5 -0.02515 -0.61223 -0.42896
S6 -0.45355 0.14638 0.50185
S7 -0.00693 0.04246 -0.03266
S8 0.15095 -0.00388 0.17140
Yb1 -0.00081 0.10621 -0.14089
Yb2 0.04159 0.04545 -0.00244
Os1 0.02472 0.11880 0.07041
Os2 -0.02823 -0.03197 -0.01786
Os3 -0.05661 -0.06165 -0.27997

strain xz -2%
b1 5×5×4 0.48559494 160.45078457 160.93637952
b2 5×5×4 0.41188495 156.52368579 156.93557074
b3 5×5×4 -0.03638226 149.18135751 149.14497524
stress -0.1682 0.1066 -0.3342 -0.2668 -2.5259 -0.1673
O1 0.11499 -0.03249 -0.12406
O2 -0.05541 0.04227 -0.11660
O3 -0.33906 -0.09394 -0.48851
O4 -0.29256 0.14995 -0.18322
O5 0.16787 0.05595 0.03446
O6 -0.09214 -0.15233 0.11399
O7 -0.28729 -0.11892 -0.26187
O8 -0.39837 -0.06700 0.40725
O9 -0.16102 -0.08461 0.17855
O10 -0.35370 0.18431 -0.20731
O11 0.12037 -0.12961 0.15028
O12 0.39198 0.18189 0.43718
O13 -0.39126 -0.10898 0.39342
O14 0.30362 -0.08284 -0.34891
O15 0.13457 0.01159 0.06305
O16 -0.21485 0.16423 0.15540
O17 0.36367 -0.22116 -0.30804
O18 0.46662 -0.00137 0.63947
O19 0.08728 -0.12855 0.13216
O20 -0.42512 -0.23321 -0.34094
O21 -0.05444 -0.08213 -0.13313
O22 0.00988 -0.03977 0.01710
O23 0.23319 0.10435 0.30042
O24 0.30311 0.11609 -0.30601
S1 0.07801 0.70610 0.39359
S2 -0.28584 -0.64493 -0.16662
S3 0.09335 -0.02644 0.15636
S4 0.09089 0.30443 -0.78986
S5 0.07447 0.60244 0.45634
S6 0.43064 -0.17232 -0.47252
S7 0.01187 -0.04226 0.03333
S8 -0.16540 -0.00073 -0.18859
Yb1 0.00837 -0.09782 0.12739
Yb2 -0.03440 -0.03812 0.00507
Os1 -0.03046 -0.11754 -0.06739
Os2 0.02377 0.02825 0.01751
Os3 0.07277 0.06525 0.29120

strain xy +2%
b1 5×5×4 0.49900839 160.45078457 160.94979296
b2 5×5×4 0.41580390 156.52368579 156.93948969
b3 5×5×4 -0.03372179 149.18135751 149.14763572
stress -0.1727 0.0566 0.1998 -0.1700 0.1655 2.6912
O1 0.12082 0.14435 0.02289
O2 -0.37233 0.33383 -0.02545
O3 0.16202 0.10593 0.14471
O4 -0.23077 0.23818 -0.14400
O5 0.00312 0.03676 -0.06068
O6 -0.26509 -0.31699 0.16220
O7 0.20645 0.16684 0.11307
O8 -0.03597 -0.09216 0.09178
O9 -0.36546 -0.31069 0.06556
O10 -0.29769 0.17744 -0.20103
O11 0.54825 -0.40468 0.12662
O12 -0.30190 -0.20233 -0.20938
O13 -0.24558 -0.06436 0.09464
O14 -0.01076 0.02538 0.11996
O15 -0.19039 0.00149 -0.06668
O16 0.20127 -0.33692 -0.15848
O17 -0.19895 0.23795 0.27065
O18 0.04295 -0.12431 0.02971
O19 0.17191 -0.26285 0.13388
O20 0.29880 0.29607 0.20865
O21 0.33621 0.38449 0.06289
O22 -0.15150 -0.17241 0.03447
O23 -0.05630 -0.04473 -0.11775
O24 0.19432 0.16979 -0.12555
S1 -0.28231 0.29121 -0.73809
S2 0.05906 0.23195 0.65627
S3 -0.25607 0.09515 0.07653
S4 0.16703 -0.56893 -0.34919
S5 0.32762 0.23663 -0.68127
S6 0.45836 -0.17918 0.20153
S7 -0.11345 -0.16029 0.07594
S8 -0.10023 -0.16169 0.02111
Yb1 0.00302 -0.08359 0.10904
Yb2 -0.07303 0.02052 -0.00151
Os1 0.33603 0.19859 0.09122
Os2 -0.13762 0.06755 0.02261
Os3 0.04813 0.02602 -0.05688

strain xy -2%
b1 5×5×4 0.47837865 160.45078457 160.92916322
b2 5×5×4 0.39915167 156.52368579 156.92283746
b3 5×5×4 -0.03766054 149.18135751 149.14369696
stress 0.0066 -0.2195 -0.2898 0.1740 -0.1641 -2.6616
O1 -0.11818 -0.15254 -0.01611
O2 0.33398 -0.29977 0.01999
O3 -0.16853 -0.10647 -0.15552
O4 0.22350 -0.22113 0.13100
O5 -0.00206 -0.03442 0.06075
O6 0.27416 0.33864 -0.16721
O7 -0.21908 -0.17224 -0.11713
O8 0.04091 0.08814 -0.09563
O9 0.40196 0.32822 -0.07348
O10 0.28187 -0.17276 0.18082
O11 -0.50662 0.36391 -0.11534
O12 0.32306 0.21194 0.22825
O13 0.22815 0.07573 -0.09927
O14 0.02840 -0.04109 -0.11195
O15 0.20965 -0.02274 0.06854
O16 -0.20346 0.31975 0.14562
O17 0.19798 -0.23660 -0.24872
O18 -0.03725 0.12632 -0.02672
O19 -0.18132 0.24522 -0.12664
O20 -0.31706 -0.31714 -0.22675
O21 -0.36471 -0.42693 -0.07016
O22 0.15602 0.18463 -0.03184
O23 0.05055 0.04385 0.12087
O24 -0.20237 -0.17580 0.13119
S1 0.25656 -0.25999 0.74878
S2 -0.07437 -0.22533 -0.65100
S3 0.25290 -0.08979 -0.06459
S4 -0.11909 0.56636 0.36366
S5 -0.34055 -0.25629 0.66980
S6 -0.42960 0.16833 -0.19653
S7 0.12988 0.18050 -0.07762
S8 0.09581 0.17287 -0.02077
Yb1 0.01140 0.08607 -0.11164
Yb2 0.07126 -0.00427 -0.00950
Os1 -0.35956 -0.19019 -0.09014
Os2 0.12935 -0.04900 -0.02479
Os3 -0.05357 -0.04597 0.05977
```

A change of one cycle is a polarisation of one electron's charge times that vector over the volume. For the strain yy the phases change by 0.01290, 0.02043, 0.00431 over 2%. Multiplying by the unstrained vectors, dividing by 511.91 Å³ and by the strain, and taking 1 e/Å² as 16.022 C/m² gives 0.093, 0.238, 0.055 C/m² along x, y and z. Here and below a 3×6 matrix has the polarisation along x, y and z as rows and the strains xx, yy, zz, yz, xz and xy as columns. With the atoms held, and averaged over the symmetry, the piezoelectric tensor e in C/m² is:

```
 0.043   0.093  -0.041   0.026   0.058   0.101
-0.067   0.238  -0.096   0.020  -0.051   0.096
 0.053   0.055  -0.057   0.017   0.007   0.025
```

Real atoms don't stay put. The strain's forces on them, Λ, shift them by Φ⁻¹Λ, where Φ is the force constants, and the Born charges turn those shifts into a polarisation. The shifts, in Å for a strain of 1, are the following for one atom of each site, along x, y and z:

| Site | xx | yy | zz | yz | xz | xy |
| --- | --- | --- | --- | --- | --- | --- |
| O1 | 0.03 0.55 -0.79 | -1.64 1.24 -1.80 | -0.07 -0.37 -1.03 | 1.05 -0.61 0.62 | 0.08 0.40 1.23 | 1.15 -0.20 1.39 |
| O2 | -0.21 -0.22 -0.30 | -0.51 -0.79 0.86 | -0.75 0.13 0.98 | -2.14 0.54 0.52 | -0.02 0.50 0.03 | 1.45 0.94 -0.35 |
| O3 | 1.78 -3.43 -0.39 | 0.91 0.80 -0.02 | 2.72 -3.48 -1.76 | -0.22 -1.45 -0.31 | 0.10 -0.80 0.28 | -0.50 0.47 0.24 |
| O4 | -1.14 -1.80 -0.96 | -0.58 -3.06 0.10 | -0.05 1.13 3.65 | 0.81 2.38 -0.65 | 1.08 0.39 0.45 | -0.86 0.28 0.37 |
| O5 | 1.33 -0.39 0.34 | 0.62 0.14 0.61 | 0.69 -0.27 -0.07 | 0.57 -0.61 0.45 | -0.18 0.18 -0.37 | 0.28 0.22 0.17 |
| O6 | 0.05 1.90 0.26 | 0.08 0.01 -0.02 | -0.28 -0.18 -0.90 | 0.40 -0.31 -0.39 | -0.45 -0.40 -0.46 | -0.98 0.25 -0.09 |
| O7 | 1.66 -1.18 0.90 | 0.03 -0.90 1.00 | -0.19 0.85 2.25 | 0.89 1.34 0.11 | 0.41 1.03 0.28 | -0.82 1.57 0.82 |
| O8 | 0.75 1.96 2.10 | 1.00 1.50 2.07 | -2.33 1.19 -1.08 | -2.17 2.33 -0.25 | 0.46 -0.91 0.13 | 1.87 -0.52 0.07 |
| O9 | -1.26 -0.49 -1.19 | 0.44 1.88 -1.32 | -0.08 0.41 -0.87 | -0.60 -1.80 0.30 | -0.15 -0.51 -1.17 | -0.08 -1.09 -1.38 |
| O10 | 2.47 1.82 1.13 | 0.63 1.58 0.60 | 0.44 0.47 1.47 | 0.20 -0.46 0.92 | 0.44 -0.34 -0.38 | -0.99 -1.00 -0.87 |
| O11 | 0.12 2.47 0.53 | -0.06 1.58 -0.79 | 0.11 -0.03 -1.35 | -0.03 -0.34 1.59 | 0.28 -0.03 -0.37 | 1.61 0.12 -0.62 |
| O12 | -3.08 0.81 0.02 | -0.09 -2.35 -0.34 | -0.38 0.53 2.22 | 0.53 1.39 -0.29 | -0.10 0.77 0.14 | -0.50 -0.30 0.23 |
| O13 | 0.67 0.25 0.85 | 0.11 -0.87 -0.37 | 0.47 0.29 1.94 | 0.12 0.00 -0.57 | 0.82 0.15 0.18 | -0.88 -0.78 0.08 |
| O14 | -1.31 0.34 -1.19 | 0.00 0.21 -0.37 | -0.23 -0.90 -2.95 | -0.44 -0.76 -0.37 | -0.56 -0.75 0.23 | 0.43 -0.44 0.03 |
| O15 | -1.81 -0.48 -0.97 | -0.24 0.41 0.62 | -0.27 -0.08 -0.57 | 0.20 0.06 -0.74 | -0.36 0.29 -0.26 | 0.77 -0.52 0.52 |
| O16 | -0.39 -0.92 1.38 | -0.36 -1.12 0.07 | 0.41 1.54 2.27 | 1.23 2.35 0.22 | 1.01 0.43 0.73 | -0.31 -0.19 0.48 |
| O17 | 0.00 -0.04 -2.09 | 1.01 1.16 -0.77 | -1.70 -0.48 -4.94 | -1.41 -1.55 -1.15 | -0.52 -0.40 0.05 | 0.80 1.34 -0.16 |
| O18 | -2.88 0.28 1.47 | -2.25 -1.63 1.35 | 1.11 -0.03 -3.05 | -2.05 -1.21 -0.49 | -2.25 -1.12 -0.09 | 0.76 -1.56 -0.26 |
| O19 | 0.96 0.61 1.19 | 2.34 3.61 -0.45 | 0.76 0.84 -0.53 | -1.69 -2.05 0.87 | -0.07 -0.37 -0.37 | 0.05 0.15 0.11 |
| O20 | 2.56 1.10 -1.28 | 0.08 1.82 -0.66 | 0.70 -0.78 -1.53 | 0.58 -0.41 0.13 | 0.61 -1.17 0.52 | 1.05 0.06 -0.16 |
| O21 | 1.89 0.39 -1.70 | 0.23 1.37 -2.53 | -0.59 0.18 -0.07 | -1.93 0.86 -1.41 | -1.70 0.25 -0.33 | 1.05 0.76 -1.33 |
| O22 | -0.47 -0.64 -0.14 | -1.34 -1.43 0.52 | 0.60 0.36 2.20 | 1.88 0.17 0.02 | 1.05 0.31 -0.29 | -0.94 0.30 0.29 |
| O23 | 1.46 -0.95 0.86 | 1.25 -2.25 0.20 | 0.59 -1.49 -0.05 | 1.64 -0.91 -0.24 | -1.32 1.37 -0.01 | -1.34 1.26 -0.30 |
| O24 | -0.48 -0.29 -0.13 | -0.10 -1.36 0.41 | -0.01 0.10 1.19 | 0.59 1.10 -0.52 | -0.22 0.73 0.77 | 0.08 0.72 0.82 |
| S1 | 0.58 1.47 -0.31 | 0.07 0.86 -0.41 | -0.06 -0.46 -1.79 | -0.01 -0.48 0.17 | 0.01 -0.71 -0.14 | 0.52 0.00 -0.32 |
| S2 | -1.17 -0.67 -0.09 | -0.23 -2.10 0.02 | 0.00 0.77 2.41 | 0.91 1.79 -0.36 | 0.48 0.69 0.59 | -0.42 0.26 0.55 |
| S3 | 0.35 -0.76 0.43 | -0.11 -0.26 0.73 | 0.10 0.37 1.49 | 1.06 0.16 0.43 | 0.41 0.36 -0.38 | -0.65 0.51 0.29 |
| S4 | -0.25 0.72 0.42 | -0.69 0.01 0.44 | -0.50 0.31 -0.81 | -2.22 0.48 -0.41 | -1.05 -0.38 -0.11 | 1.29 -0.30 -0.56 |
| S5 | 0.22 -0.82 -0.63 | 1.23 1.88 -0.65 | 0.22 -0.63 -2.20 | -1.14 -1.66 -0.06 | -0.19 -0.63 -0.32 | 0.21 0.31 -0.43 |
| S6 | 1.01 0.59 0.31 | 0.00 -0.19 -0.24 | 0.34 -0.29 0.68 | 0.73 -0.46 0.33 | 0.01 0.37 0.42 | -0.49 -0.27 0.26 |
| S7 | -2.25 0.66 -0.05 | -1.29 1.01 -0.23 | -0.41 0.24 -1.12 | 0.87 -0.67 0.68 | 0.02 0.25 -0.12 | -0.60 -1.25 -0.45 |
| S8 | 0.01 -1.66 0.90 | -0.54 -2.41 1.05 | -0.18 -0.01 2.52 | 0.34 0.16 0.66 | 1.16 -0.49 -0.13 | -2.01 -0.62 0.35 |
| Yb1 | 0.45 -0.07 -0.30 | -0.43 0.00 0.26 | -0.13 0.00 0.83 | 0.64 0.30 -0.55 | 0.25 0.15 -0.52 | -0.42 -0.22 0.43 |
| Yb2 | 0.39 -0.43 0.27 | 0.08 -0.91 0.25 | -1.05 -0.10 -0.14 | 0.17 0.54 0.02 | 0.16 0.08 0.22 | -0.36 0.56 -0.17 |
| Os1 | -0.64 0.57 -0.73 | 0.06 0.20 -0.17 | -0.20 -0.13 -0.19 | 0.07 0.26 0.33 | -0.23 0.58 0.27 | 1.07 0.01 0.44 |
| Os2 | -1.08 -1.06 -0.20 | -0.12 -0.88 -0.08 | 0.30 -0.36 0.28 | 0.15 0.11 -0.32 | 0.31 -0.06 0.16 | -0.45 -0.44 0.23 |
| Os3 | -0.32 -0.17 0.09 | 0.42 1.23 0.05 | -0.12 0.36 0.63 | 0.42 -0.60 0.71 | 0.24 -0.20 -0.82 | -0.83 -0.37 -0.71 |

They add this to e, in C/m²:

```
-0.105  -0.142  -0.056   0.004   0.122  -0.220
 0.051  -0.352   0.146  -0.047   0.107  -0.209
-0.013   0.038   0.146   0.025  -0.049  -0.020
```

So the whole tensor is:

```
-0.062  -0.049  -0.098   0.031   0.180  -0.119
-0.017  -0.113   0.051  -0.027   0.056  -0.112
 0.040   0.093   0.088   0.042  -0.042   0.005
```

Its largest entry has a size of 0.18 ± 0.01 C/m². Worked out again, it changes by 0.002 with every frequency raised by 0.07%, as the tests moved the first frozen mode, with its noise added in quadrature.

The same shifts lower the elastic constants by ΛᵀΦ⁻¹Λ/V, from a mean of 314.6 GPa for C₁₁, C₂₂ and C₃₃ with the atoms held to 86.7. At zero field, in GPa, they are:

```
104.7   30.2   26.8    8.7  -11.0  -21.9
 30.2   92.8   33.7   24.8   -1.7   -6.9
 26.8   33.7   62.7   15.1   -1.8   -1.6
  8.7   24.8   15.1   32.3    0.0   -4.9
-11.0   -1.7   -1.8    0.0   31.6    6.0
-21.9   -6.9   -1.6   -4.9    6.0   39.8
```

The response to a stress is d = e C⁻¹, in pC/N:

```
-0.43  -0.44  -1.41   1.44   6.20  -4.10
-0.72  -1.82   2.28  -0.89   2.27  -3.89
-0.13   0.54   1.02   0.52  -1.37   0.45
```

Over all directions, the largest longitudinal coefficient, the charge on two faces for a force across them, is 4.9 ± 0.2 pC/N, along (-0.73, -0.58, 0.36). Worked out again, it changes by 0.11 with every frequency raised by 0.07%, as the tests moved the first frozen mode, with its noise added in quadrature; by 0.02 with the field's response from the other k-mesh. In quadrature those give 0.11. The strained cells' mesh, cutoff and step weren't tested, and aren't in these error bars. In Kelvin's form, which doubles the shear constants, the lowest eigenvalue of the elastic constants is 36.2 GPa.

The log of the vibrations tells of the spins and the U.

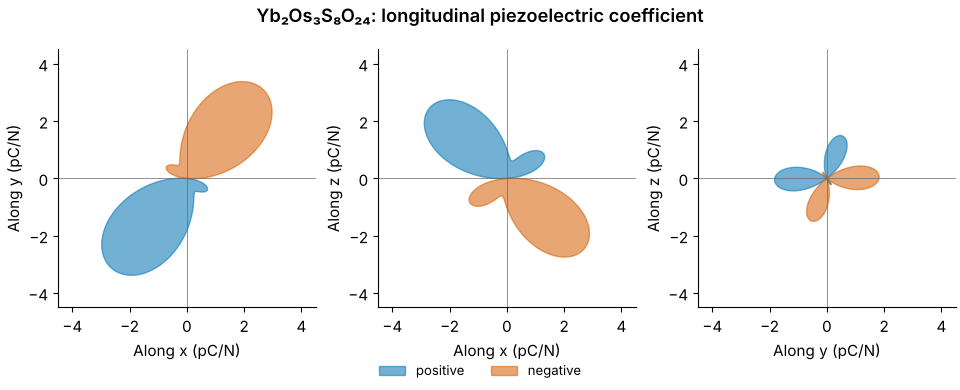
The longitudinal piezoelectric coefficient of polymorph S10 of Yb2Os3S8O24 in the three Cartesian planes. The distance from the centre is its size along that direction, and the colour its sign. A plane that looks empty has almost none.

## Polarisation

The point group 1 is polar. A polarisation has a meaning only against a non-polar reference, and the nearest centrosymmetric arrangement that was found in this cell needs an atom to move by 1.30 Å, so none is given.

## Second harmonics

The second-harmonic coefficients weren't calculated, since third-order perturbation theory was used only without spin.

The error bars are numerical, and rounded up. They leave out the functional's own error, which is usually the larger, and all effects of temperature.




```
Our DFT code, r²SCAN+rVV10+U with spin, the stress and forces of a strained cell: 37 atoms (P1 at rest), 5×5×4 k-points, 500 eV, 87 s (median of 12 runs) on one NVIDIA H100 GPU
```

## Limits

All values are at 0 K, for a single domain.

Further known sources of error: a numerical error that none of the above covers.
